# Thermoelectric transport: MgAlAt5, polymorph S3

The bands are VASP's, in r²SCAN, with a Hubbard U where the polymorph has one.

The nominal charges in MgAlAt5 are Mg +2, Al +3 and At -1.

## Thermoelectric transport in MgAlAt5 (S3)

The values are those of state S3, which stands for the polymorph. The bands, and any rates of scattering, are those of the calculation of the carriers.

### From the bands alone

The Seebeck coefficient S is the mean entropy that a carrier takes with it, over its charge. It depends on how the time between collisions changes with energy, and not on its size, so with few carriers, all of one kind, the bands nearly settle it. Rigid bands are filled to each doping. Two simple models show how much it hangs on the scattering: one time for all carriers, and a rate in proportion to the density of states, as sound waves give. σ/τ is the conductivity for each second of that one time. A mean S is tr(σS)/tr σ, in which each direction counts by its conductivity, so off-diagonal terms can put it outside the three entries shown. The second model's rate can turn the sign of S, which is that model's doing and no prediction. Where heat excites about as many carriers as the doping gives, electrons and holes cancel in S, which then hangs on the gap and on the ratio of their times.

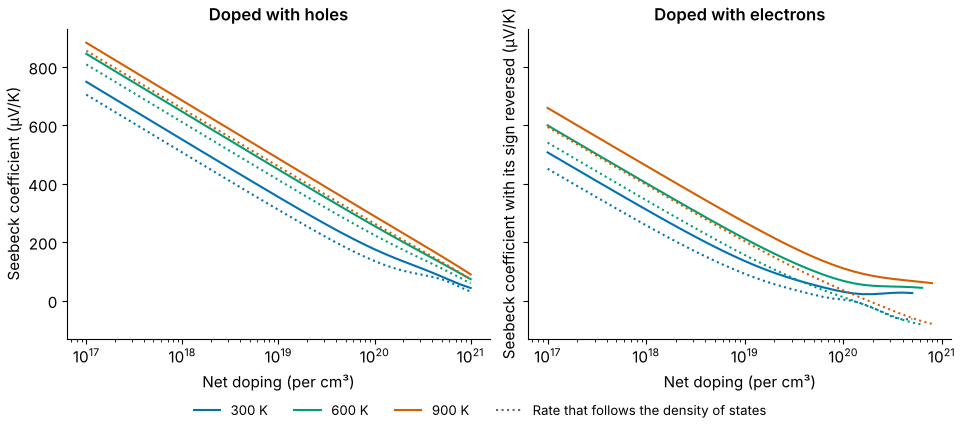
The Seebeck coefficient of MgAlAt5 (S3) from its bands alone, for grains side by side. Solid lines give every carrier the same time between collisions, and dotted ones a rate of scattering in proportion to the density of states.

With holes, BoltzTraP2's sums give the following, with S in μV/K:

| T (K) | Net doping per cm³ | Fermi level into the band (eV) | S xx | S yy | S zz | Mean S | Mean S in the second model | σ/τ (S/(m s)) |
| --- | --- | --- | --- | --- | --- | --- | --- | --- |
| 300 | 10¹⁷ | −0.170 | +723 | +807 | +734 | +749 | +705 | 1.81×10¹⁵ |
| 300 | 3×10¹⁷ | −0.142 | +628 | +713 | +640 | +654 | +610 | 5.44×10¹⁵ |
| 300 | 10¹⁸ | −0.111 | +525 | +609 | +536 | +551 | +507 | 1.81×10¹⁶ |
| 300 | 3×10¹⁸ | −0.082 | +430 | +515 | +441 | +457 | +413 | 5.42×10¹⁶ |
| 300 | 10¹⁹ | −0.050 | +328 | +412 | +338 | +354 | +310 | 1.79×10¹⁷ |
| 300 | 3×10¹⁹ | −0.019 | +237 | +320 | +245 | +264 | +221 | 5.23×10¹⁷ |
| 300 | 10²⁰ | +0.022 | +146 | +223 | +157 | +175 | +135 | 1.63×10¹⁸ |
| 300 | 3×10²⁰ | +0.077 | +93 | +131 | +150 | +112 | +89 | 4.61×10¹⁸ |
| 300 | 10²¹ | +0.199 | +56 | +29 | +76 | +43 | +30 | 1.56×10¹⁹ |
| 600 | 10¹⁷ | −0.390 | +828 | +867 | +891 | +845 | +809 | 1.60×10¹⁵ |
| 600 | 3×10¹⁷ | −0.333 | +733 | +772 | +796 | +750 | +714 | 4.81×10¹⁵ |
| 600 | 10¹⁸ | −0.271 | +629 | +669 | +692 | +646 | +610 | 1.60×10¹⁶ |
| 600 | 3×10¹⁸ | −0.214 | +535 | +574 | +598 | +552 | +516 | 4.81×10¹⁶ |
| 600 | 10¹⁹ | −0.151 | +432 | +470 | +495 | +449 | +413 | 1.60×10¹⁷ |
| 600 | 3×10¹⁹ | −0.092 | +339 | +375 | +404 | +355 | +320 | 4.77×10¹⁷ |
| 600 | 10²⁰ | −0.023 | +243 | +270 | +310 | +255 | +224 | 1.57×10¹⁸ |
| 600 | 3×10²⁰ | +0.055 | +165 | +171 | +234 | +168 | +145 | 4.63×10¹⁸ |
| 600 | 10²¹ | +0.192 | +82 | +63 | +131 | +73 | +59 | 1.47×10¹⁹ |
| 900 | 10¹⁷ | −0.629 | +878 | +888 | +1005 | +883 | +855 | 1.50×10¹⁵ |
| 900 | 3×10¹⁷ | −0.543 | +784 | +793 | +910 | +788 | +761 | 4.50×10¹⁵ |
| 900 | 10¹⁸ | −0.450 | +680 | +689 | +807 | +684 | +657 | 1.50×10¹⁶ |
| 900 | 3×10¹⁸ | −0.365 | +585 | +595 | +712 | +590 | +562 | 4.50×10¹⁶ |
| 900 | 10¹⁹ | −0.271 | +482 | +491 | +609 | +486 | +459 | 1.50×10¹⁷ |
| 900 | 3×10¹⁹ | −0.184 | +388 | +396 | +515 | +392 | +365 | 4.49×10¹⁷ |
| 900 | 10²⁰ | −0.084 | +287 | +291 | +416 | +289 | +264 | 1.48×10¹⁸ |
| 900 | 3×10²⁰ | +0.020 | +198 | +192 | +330 | +195 | +174 | 4.36×10¹⁸ |
| 900 | 10²¹ | +0.178 | +97 | +80 | +253 | +90 | +73 | 1.32×10¹⁹ |

With four different tenths of the k-points left out of the fit, the mean S at 300 K and 10¹⁹ holes per cm³ is +355.7, +354.5, +354.9 and +356.7.

With electrons, BoltzTraP2's sums give the following, with S in μV/K:

| T (K) | Net doping per cm³ | Fermi level into the band (eV) | S xx | S yy | S zz | Mean S | Mean S in the second model | σ/τ (S/(m s)) |
| --- | --- | --- | --- | --- | --- | --- | --- | --- |
| 300 | 10¹⁷ | −0.088 | −508 | −509 | −504 | −507 | −451 | 1.11×10¹⁶ |
| 300 | 3×10¹⁷ | −0.059 | −414 | −415 | −410 | −413 | −358 | 3.33×10¹⁶ |
| 300 | 10¹⁸ | −0.026 | −313 | −313 | −308 | −311 | −257 | 1.11×10¹⁷ |
| 300 | 3×10¹⁸ | +0.008 | −223 | −224 | −218 | −222 | −172 | 3.28×10¹⁷ |
| 300 | 10¹⁹ | +0.058 | −137 | −137 | −131 | −135 | −92 | 1.05×10¹⁸ |
| 300 | 3×10¹⁹ | +0.130 | −77 | −79 | −67 | −75 | −39 | 2.90×10¹⁸ |
| 300 | 10²⁰ | +0.264 | −34 | −39 | +1 | −30 | −3 | 7.22×10¹⁸ |
| 300 | 3×10²⁰ | +0.434 | −15 | −37 | −9 | −26 | +53 | 1.23×10¹⁹ |
| 600 | 10¹⁷ | −0.234 | −602 | −607 | −585 | −600 | −541 | 9.85×10¹⁵ |
| 600 | 3×10¹⁷ | −0.177 | −508 | −512 | −491 | −505 | −446 | 2.95×10¹⁶ |
| 600 | 10¹⁸ | −0.114 | −405 | −409 | −388 | −402 | −344 | 9.81×10¹⁶ |
| 600 | 3×10¹⁸ | −0.053 | −312 | −317 | −294 | −309 | −252 | 2.92×10¹⁷ |
| 600 | 10¹⁹ | +0.021 | −215 | −220 | −195 | −212 | −156 | 9.43×10¹⁷ |
| 600 | 3×10¹⁹ | +0.107 | −136 | −143 | −110 | −133 | −79 | 2.60×10¹⁸ |
| 600 | 10²⁰ | +0.245 | −67 | −84 | −26 | −67 | −11 | 6.58×10¹⁸ |
| 600 | 3×10²⁰ | +0.399 | −27 | −73 | −3 | −48 | +50 | 1.15×10¹⁹ |
| 900 | 10¹⁷ | −0.411 | −659 | −676 | −631 | −659 | −594 | 8.09×10¹⁵ |
| 900 | 3×10¹⁷ | −0.325 | −565 | −581 | −536 | −565 | −500 | 2.42×10¹⁶ |
| 900 | 10¹⁸ | −0.231 | −461 | −478 | −433 | −462 | −396 | 8.06×10¹⁶ |
| 900 | 3×10¹⁸ | −0.144 | −368 | −385 | −339 | −368 | −303 | 2.40×10¹⁷ |
| 900 | 10¹⁹ | −0.043 | −268 | −286 | −237 | −268 | −203 | 7.75×10¹⁷ |
| 900 | 3×10¹⁹ | +0.061 | −182 | −204 | −148 | −184 | −118 | 2.14×10¹⁸ |
| 900 | 10²⁰ | +0.203 | −102 | −137 | −61 | −110 | −35 | 5.52×10¹⁸ |
| 900 | 3×10²⁰ | +0.353 | −48 | −108 | −11 | −75 | +31 | 1.02×10¹⁹ |

With four different tenths of the k-points left out of the fit, the mean S at 300 K and 10¹⁹ electrons per cm³ is −136.0, −135.4, −134.9 and −136.2.

### Limits

The error bar on a Seebeck coefficient from the bands alone is its largest change when a tenth of the k-points is left out of the fit. That covers the sampling alone, and not the functional or the model. Along [1 0 2] the holes' mass is over 3, so their motion that way would be by hopping, and band transport's values along it aren't to be believed. Spin–orbit coupling is left out of S3, though heavy elements make up much of a band edge in the run that relaxed the cell, so that side's mass is uncertain. No power factor is given. It would need the static permittivity and the elastic constants of this cell from DFT. The bands are taken as rigid, and as they are at 0 K. Whether the crystal can be doped so far, or survives these temperatures, isn't decided here.
